# Phonon polaritons: Mg2SbP3O12, polymorph F1

The nominal charges in Mg2SbP3O12 are Mg +2, Sb +5, P +5 and O -2.

The state of this polymorph that was run is F2-1.

The modes are from r²SCAN+rVV10, and the response to a field from r²SCAN, in our DFT code.

Light and a polar vibration of the same frequency mix into a phonon polariton. Its wave vector is k = 2πν√ε(ν), where ε(ν) is ε∞ plus each mode's S/(ν₀² − ν²). The strengths S follow from the Born charges and the modes, and are printed in the log of the infrared spectrum.

With ε∞ of 2.909, 2.860 and 2.931 along x, y and z, and without damping, these give the following. A dash marks a negative permittivity, at which no wave travels. Only the diagonal is used, which is approximate in a crystal of this low symmetry.

| cm⁻¹ | ε xx | ε yy | ε zz | k/2π along x, y, z's fields (cm⁻¹) |
| --- | --- | --- | --- | --- |
| 20.4 | 6.02 | 7.31 | 9.50 | 50 55 63 |
| 40.4 | 6.06 | 7.40 | 9.64 | 99 110 125 |
| 60.4 | 6.11 | 7.55 | 9.89 | 149 166 190 |
| 80.4 | 6.20 | 7.80 | 10.31 | 200 225 258 |
| 100.4 | 6.35 | 8.19 | 10.98 | 253 287 333 |
| 120.4 | 6.64 | 8.83 | 12.16 | 310 358 420 |
| 140.4 | 7.78 | 10.17 | 14.82 | 392 448 540 |
| 160.4 | 4.59 | 13.30 | 23.91 | 344 585 784 |
| 180.4 | 6.37 | 21.32 | 8.24 | 455 833 518 |
| 200.4 | 5.88 | -0.70 | 1.23 | 486 – 222 |
| 220.4 | 6.19 | 5.78 | 8.04 | 548 530 625 |
| 240.4 | 7.65 | 21.05 | 27.11 | 665 1103 1252 |
| 260.4 | 7.49 | -3.97 | 7.49 | 712 – 712 |
| 280.4 | 9.43 | 4.25 | 17.87 | 861 578 1185 |
| 300.4 | 8.30 | -51.29 | -357.62 | 866 – – |
| 320.4 | 2.61 | -6.74 | -23.76 | 517 – – |
| 340.4 | -98.30 | -16.76 | -9.26 | – – – |
| 360.4 | -2.61 | 2.70 | -2.24 | – 592 – |
| 380.4 | 3.33 | 3.94 | -0.33 | 694 755 – |
| 400.4 | -2.74 | 2.02 | -6.11 | – 570 – |
| 420.4 | -5.26 | -30.30 | 1.15 | – – 452 |
| 440.4 | 6.72 | 12.23 | 4.80 | 1142 1540 965 |
| 460.4 | 6.84 | 4.78 | -5.49 | 1204 1007 – |
| 480.4 | 12.05 | 0.30 | 1.48 | 1668 263 585 |
| 500.4 | -11.14 | 1.73 | 2.70 | – 659 822 |
| 520.4 | -3.24 | 2.73 | -0.05 | – 860 – |
| 540.4 | -5.08 | 2.52 | 2.11 | – 858 785 |
| 560.4 | -1.97 | 2.96 | 3.02 | – 964 974 |
| 580.4 | 4.33 | 3.65 | 5.52 | 1207 1109 1363 |
| 600.4 | 0.57 | 4.09 | 3.13 | 452 1215 1062 |
| 620.4 | 1.51 | 5.37 | 3.98 | 763 1438 1238 |
| 640.4 | 2.25 | 9.93 | 5.15 | 961 2018 1454 |
| 660.4 | 15.36 | 39.38 | 40.94 | 2589 4144 4225 |
| 680.4 | 2.52 | -1.33 | 3.98 | 1079 – 1358 |
| 700.4 | 2.92 | 1.29 | 4.99 | 1197 796 1564 |
| 720.4 | 3.25 | 2.15 | 5.89 | 1299 1055 1749 |
| 740.4 | 3.59 | 2.75 | 7.16 | 1402 1227 1981 |
| 760.4 | 3.95 | 3.39 | 9.42 | 1512 1400 2333 |
| 780.4 | 4.42 | 4.58 | 15.37 | 1640 1669 3060 |
| 800.4 | 5.26 | 19.81 | 107.98 | 1836 3563 8317 |
| 820.4 | 6.21 | 0.41 | -12.60 | 2044 525 – |
| 840.4 | 12.91 | 2.45 | -2.12 | 3020 1316 – |
| 860.4 | 4.37 | 2.36 | -2.13 | 1800 1321 – |
| 880.4 | 15.99 | 3.14 | 0.50 | 3521 1561 620 |
| 900.4 | -4.70 | 3.20 | 0.09 | – 1610 272 |
| 920.4 | 1.22 | 4.19 | 2.06 | 1015 1884 1322 |
| 940.4 | 2.83 | 3.82 | -0.59 | 1582 1839 – |
| 960.4 | 8.26 | 7.99 | 1.72 | 2760 2714 1260 |
| 980.4 | -7.44 | -4.49 | 0.61 | – – 767 |
| 1000.4 | -0.52 | 0.85 | 1.92 | – 924 1387 |
| 1020.4 | 1.02 | 2.13 | 2.88 | 1030 1491 1730 |
| 1040.4 | 1.94 | 2.71 | 4.06 | 1448 1714 2097 |
| 1060.4 | 2.92 | 3.96 | 9.63 | 1812 2111 3291 |
| 1080.4 | 5.06 | 3.69 | -7.17 | 2430 2075 – |
| 1100.4 | -1.19 | -0.52 | -1.18 | – – – |
| 1120.4 | 5.09 | 3.07 | 0.30 | 2527 1964 609 |
| 1140.4 | -2.63 | 1.06 | 0.60 | – 1176 880 |
| 1160.4 | 0.54 | 2.42 | 1.11 | 850 1806 1225 |
| 1180.4 | 1.53 | 3.17 | 1.48 | 1460 2102 1436 |
| 1200.4 | 2.42 | 4.23 | 1.88 | 1868 2469 1648 |
| 1220.4 | 4.56 | 7.52 | 2.79 | 2607 3347 2038 |
| 1240.4 | -5.86 | -9.36 | -0.01 | – – – |
| 1260.4 | -0.01 | 0.38 | 0.88 | – 780 1184 |
| 1280.4 | -0.94 | -8.96 | 0.12 | – – 438 |
| 1300.4 | 0.90 | -0.06 | 1.35 | 1233 – 1509 |
| 1320.4 | 1.23 | 0.75 | 1.55 | 1464 1145 1645 |
| 1340.4 | 1.43 | 1.14 | 1.68 | 1603 1431 1737 |
| 1360.4 | 1.58 | 1.38 | 1.78 | 1708 1600 1813 |
| 1380.4 | 1.69 | 1.55 | 1.85 | 1794 1721 1879 |
| 1400.4 | 1.78 | 1.68 | 1.92 | 1868 1817 1939 |
| 1420.4 | 1.86 | 1.79 | 1.97 | 1936 1899 1996 |
| 1440.4 | 1.92 | 1.87 | 2.02 | 1998 1970 2049 |
| 1460.4 | 1.98 | 1.94 | 2.07 | 2055 2035 2100 |
| 1480.4 | 2.03 | 2.00 | 2.11 | 2110 2095 2150 |
| 1500.4 | 2.08 | 2.05 | 2.14 | 2162 2151 2197 |
| 1520.4 | 2.12 | 2.10 | 2.18 | 2213 2204 2244 |
| 1540.4 | 2.16 | 2.14 | 2.21 | 2261 2254 2289 |
| 1560.4 | 2.19 | 2.18 | 2.24 | 2309 2303 2334 |
| 1580.4 | 2.22 | 2.21 | 2.26 | 2355 2350 2378 |
| 1600.4 | 2.25 | 2.24 | 2.29 | 2400 2396 2421 |
| 1620.4 | 2.27 | 2.27 | 2.31 | 2444 2441 2463 |

Where some of the whole tensor's principal values are negative and others positive the crystal is hyperbolic, and guides light on cones. These are the ranges over which the number of negative values stays the same, leaving out those narrower than 3 cm⁻¹:

| From (cm⁻¹) | To (cm⁻¹) | Signs |
| --- | --- | --- |
| 166 | 170 | one principal value negative |
| 187 | 192 | one principal value negative |
| 196 | 202 | one principal value negative |
| 217 | 221 | one principal value negative |
| 231 | 242 | one principal value negative |
| 244 | 256 | one principal value negative |
| 257 | 266 | one principal value negative |
| 270 | 277 | one principal value negative |
| 300 | 307 | one principal value negative |
| 312 | 318 | one principal value negative |
| 321 | 331 | one principal value negative |
| 331 | 340 | one principal value negative |
| 340 | 345 | two negative |
| 345 | 350 | one principal value negative |
| 350 | 368 | two negative |
| 369 | 374 | one principal value negative |
| 377 | 389 | one principal value negative |
| 398 | 411 | one principal value negative |
| 419 | 431 | one principal value negative |
| 444 | 454 | one principal value negative |
| 463 | 466 | one principal value negative |
| 466 | 471 | two negative |
| 471 | 480 | one principal value negative |
| 494 | 508 | one principal value negative |
| 518 | 524 | one principal value negative |
| 530 | 533 | two negative |
| 537 | 545 | one principal value negative |
| 548 | 567 | one principal value negative |
| 569 | 574 | one principal value negative |
| 582 | 587 | one principal value negative |
| 589 | 594 | one principal value negative |
| 652 | 660 | one principal value negative |
| 661 | 672 | one principal value negative |
| 675 | 694 | one principal value negative |
| 803 | 846 | one principal value negative |
| 849 | 888 | one principal value negative |
| 888 | 895 | two negative |
| 895 | 924 | one principal value negative |
| 932 | 952 | one principal value negative |
| 972 | 1021 | one principal value negative |
| 1071 | 1093 | one principal value negative |
| 1093 | 1122 | two negative |
| 1122 | 1128 | one principal value negative |
| 1130 | 1155 | one principal value negative |
| 1235 | 1245 | one principal value negative |
| 1245 | 1249 | two negative |
| 1250 | 1278 | one principal value negative |
| 1278 | 1281 | two negative |
| 1282 | 1307 | one principal value negative |

A flat face binds a surface polariton near where ε rises through −1, and a small sphere resonates where it rises through −2. Taking each axis as if it were isotropic, and leaving out crossings that lie within 1 cm⁻¹ of a mode with strength along that axis:

| Axis | ε = −1 (cm⁻¹) | ε = −2 (cm⁻¹) |
| --- | --- | --- |
| x | 157, 320, 344, 363, 401, 421, 467, 506, 521, 544, 564, 571, 588, 852, 909, 933, 997, 1101, 1146, 1253, 1280 | 320, 344, 361, 401, 421, 505, 521, 543, 560, 570, 585, 851, 906, 991, 1099, 1142, 1244, 1248, 1279 |
| y | 167, 188, 200, 208, 219, 237, 253, 263, 271, 305, 315, 324, 344, 399, 427, 452, 460, 464, 473, 669, 681, 815, 933, 988, 1073, 1099, 1134, 1254, 1291 | 187, 200, 208, 219, 237, 252, 262, 271, 304, 314, 323, 343, 399, 426, 451, 460, 463, 471, 667, 679, 812, 933, 985, 1072, 1098, 1133, 1251, 1287 |
| z | 169, 177, 189, 199, 233, 249, 307, 330, 367, 378, 405, 446, 463, 469, 520, 531, 589, 654, 842, 869, 894, 939, 975, 1102, 1131, 1239, 1248, 1279 | 169, 177, 188, 199, 233, 249, 307, 330, 362, 376, 403, 446, 468, 520, 531, 588, 654, 841, 861, 891, 937, 974, 1091, 1095, 1238, 1247 |

With a break of under 0.5 cm⁻¹ taken as none, the widest band in which ε is under −1 is 971.9–996.7 cm⁻¹ along x, 971.9–987.9 cm⁻¹ along y and 803.1–841.9 cm⁻¹ along z. Such a band can end within 1 cm⁻¹ of a mode, and so at a crossing that the table leaves out.

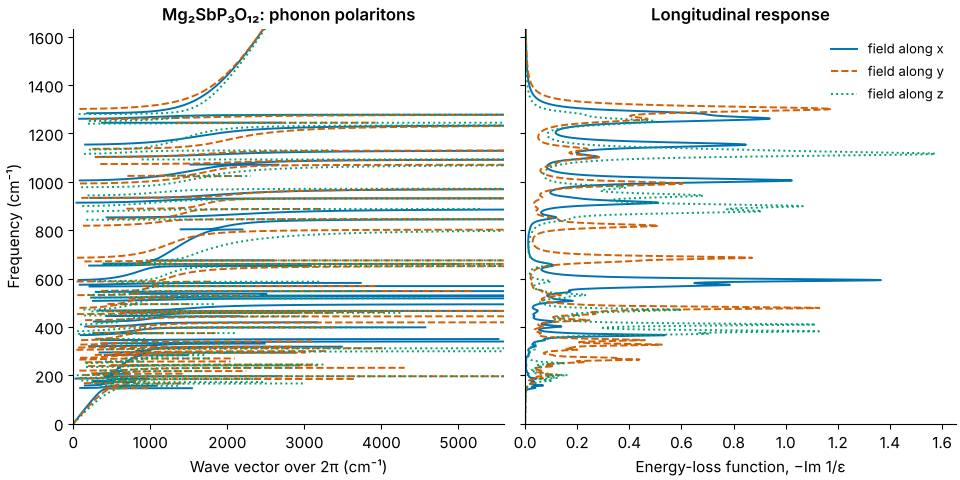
Left: the dispersion of light in polymorph F1 of Mg2SbP3O12, without damping, for a field along each Cartesian axis. No wave travels where a curve is missing. Right: the energy-loss function with the assumed widths, which peaks at the longitudinal frequencies.

The widest ranges over which it is hyperbolic without a break, on a grid with steps of 0.27 cm⁻¹, are 803–924, 312–389 and 1235–1307 cm⁻¹.
